# Valence photoemission: NaCuAgAuO2, polymorph F1 (part 2 of 2)

Calculated with VASP (r²SCAN).

The nominal charges in NaCuAgAuO2 are Na +1, Cu +1, Ag +1, Au +1 and O -2.

## NaCuAgAuO2, polymorph F1, ordering F1-19

The filled states of r²SCAN, per eV and atom, summed from VASP's projections with a Gaussian of standard deviation 0.15 eV, and the two spectra in barns per eV and atom, are below. Rows with next to no filled states are left out.

| Binding energy (eV) | O s | O p | Na s | Na p | Na d | Cu s | Cu p | Cu d | Cu f | Ag s | Ag p | Ag d | Au s | Au p | Au d | At 1.5 keV | At 6 keV |
| --- | --- | --- | --- | --- | --- | --- | --- | --- | --- | --- | --- | --- | --- | --- | --- | --- | --- |
| -0.4 | 0.000 | 0.000 | 0.000 | 0.000 | 0.000 | 0.000 | 0.000 | 0.001 | 0.000 | 0.000 | 0.000 | 0.000 | 0.000 | 0.000 | 0.000 | 9.65 | 0.24 |
| -0.2 | 0.000 | 0.007 | 0.000 | 0.000 | 0.000 | 0.000 | 0.000 | 0.007 | 0.000 | 0.001 | 0.001 | 0.001 | 0.001 | 0.001 | 0.002 | 33.4 | 0.845 |
| 0.0 | 0.001 | 0.029 | 0.001 | 0.001 | 0.001 | 0.000 | 0.000 | 0.029 | 0.000 | 0.003 | 0.003 | 0.006 | 0.003 | 0.004 | 0.008 | 73.3 | 1.9 |
| 0.2 | 0.002 | 0.047 | 0.001 | 0.002 | 0.001 | 0.000 | 0.000 | 0.047 | 0.000 | 0.005 | 0.005 | 0.011 | 0.006 | 0.006 | 0.016 | 108 | 2.9 |
| 0.4 | 0.002 | 0.037 | 0.001 | 0.002 | 0.001 | 0.000 | 0.000 | 0.038 | 0.000 | 0.005 | 0.005 | 0.011 | 0.007 | 0.006 | 0.017 | 121 | 3.36 |
| 0.6 | 0.001 | 0.022 | 0.001 | 0.001 | 0.000 | 0.000 | 0.000 | 0.022 | 0.000 | 0.004 | 0.005 | 0.010 | 0.005 | 0.005 | 0.016 | 131 | 3.58 |
| 0.8 | 0.000 | 0.038 | 0.000 | 0.001 | 0.000 | 0.001 | 0.000 | 0.036 | 0.000 | 0.004 | 0.005 | 0.017 | 0.006 | 0.005 | 0.021 | 174 | 4.21 |
| 1.0 | 0.000 | 0.105 | 0.001 | 0.001 | 0.002 | 0.001 | 0.001 | 0.103 | 0.000 | 0.005 | 0.006 | 0.028 | 0.007 | 0.005 | 0.027 | 252 | 5.27 |
| 1.2 | 0.000 | 0.181 | 0.001 | 0.003 | 0.003 | 0.003 | 0.001 | 0.180 | 0.001 | 0.006 | 0.006 | 0.037 | 0.007 | 0.005 | 0.033 | 338 | 6.44 |
| 1.4 | 0.000 | 0.199 | 0.002 | 0.004 | 0.003 | 0.004 | 0.002 | 0.198 | 0.002 | 0.007 | 0.007 | 0.050 | 0.007 | 0.004 | 0.039 | 404 | 7.47 |
| 1.6 | 0.000 | 0.184 | 0.002 | 0.003 | 0.003 | 0.005 | 0.003 | 0.184 | 0.003 | 0.008 | 0.007 | 0.061 | 0.006 | 0.003 | 0.043 | 460 | 8.62 |
| 1.8 | 0.001 | 0.201 | 0.002 | 0.004 | 0.003 | 0.009 | 0.009 | 0.223 | 0.004 | 0.006 | 0.005 | 0.054 | 0.005 | 0.003 | 0.054 | 557 | 11 |
| 2.0 | 0.001 | 0.259 | 0.004 | 0.006 | 0.004 | 0.014 | 0.016 | 0.299 | 0.007 | 0.005 | 0.004 | 0.059 | 0.005 | 0.003 | 0.094 | 751 | 16.1 |
| 2.2 | 0.001 | 0.265 | 0.005 | 0.006 | 0.004 | 0.016 | 0.021 | 0.325 | 0.008 | 0.004 | 0.003 | 0.087 | 0.005 | 0.003 | 0.173 | 1070 | 24.8 |
| 2.4 | 0.001 | 0.252 | 0.005 | 0.006 | 0.005 | 0.015 | 0.024 | 0.358 | 0.009 | 0.003 | 0.003 | 0.139 | 0.004 | 0.003 | 0.296 | 1480 | 35.8 |
| 2.6 | 0.002 | 0.261 | 0.007 | 0.006 | 0.005 | 0.018 | 0.027 | 0.500 | 0.009 | 0.003 | 0.004 | 0.209 | 0.004 | 0.003 | 0.396 | 1870 | 44.9 |
| 2.8 | 0.003 | 0.220 | 0.005 | 0.005 | 0.005 | 0.020 | 0.023 | 0.567 | 0.007 | 0.003 | 0.005 | 0.270 | 0.003 | 0.003 | 0.402 | 2080 | 48.7 |
| 3.0 | 0.003 | 0.149 | 0.003 | 0.004 | 0.003 | 0.012 | 0.016 | 0.483 | 0.004 | 0.003 | 0.006 | 0.302 | 0.003 | 0.003 | 0.362 | 2090 | 48 |
| 3.2 | 0.002 | 0.098 | 0.002 | 0.003 | 0.002 | 0.005 | 0.011 | 0.385 | 0.002 | 0.004 | 0.007 | 0.332 | 0.003 | 0.004 | 0.341 | 2030 | 45.9 |
| 3.4 | 0.002 | 0.097 | 0.001 | 0.002 | 0.002 | 0.003 | 0.011 | 0.341 | 0.002 | 0.004 | 0.007 | 0.362 | 0.003 | 0.004 | 0.324 | 1970 | 43.9 |
| 3.6 | 0.002 | 0.110 | 0.001 | 0.003 | 0.003 | 0.003 | 0.012 | 0.299 | 0.002 | 0.005 | 0.007 | 0.378 | 0.003 | 0.005 | 0.290 | 1910 | 41.6 |
| 3.8 | 0.002 | 0.101 | 0.001 | 0.003 | 0.002 | 0.003 | 0.009 | 0.224 | 0.002 | 0.005 | 0.008 | 0.419 | 0.004 | 0.007 | 0.253 | 1880 | 40.1 |
| 4.0 | 0.002 | 0.119 | 0.001 | 0.003 | 0.003 | 0.003 | 0.010 | 0.196 | 0.002 | 0.005 | 0.009 | 0.452 | 0.004 | 0.008 | 0.249 | 1910 | 40.5 |
| 4.2 | 0.003 | 0.165 | 0.001 | 0.004 | 0.004 | 0.005 | 0.015 | 0.204 | 0.003 | 0.005 | 0.010 | 0.464 | 0.004 | 0.009 | 0.276 | 2000 | 43 |
| 4.4 | 0.002 | 0.172 | 0.002 | 0.005 | 0.004 | 0.004 | 0.016 | 0.180 | 0.003 | 0.006 | 0.011 | 0.501 | 0.005 | 0.011 | 0.322 | 2070 | 45.5 |
| 4.6 | 0.003 | 0.180 | 0.002 | 0.005 | 0.004 | 0.004 | 0.016 | 0.181 | 0.002 | 0.007 | 0.010 | 0.462 | 0.005 | 0.010 | 0.309 | 2060 | 45.9 |
| 4.8 | 0.004 | 0.228 | 0.003 | 0.007 | 0.005 | 0.008 | 0.022 | 0.218 | 0.003 | 0.007 | 0.010 | 0.409 | 0.004 | 0.009 | 0.311 | 2000 | 45.1 |
| 5.0 | 0.004 | 0.246 | 0.003 | 0.008 | 0.005 | 0.011 | 0.022 | 0.230 | 0.002 | 0.008 | 0.010 | 0.389 | 0.004 | 0.009 | 0.320 | 1910 | 43.3 |
| 5.2 | 0.004 | 0.230 | 0.003 | 0.008 | 0.004 | 0.009 | 0.021 | 0.199 | 0.002 | 0.009 | 0.011 | 0.364 | 0.005 | 0.008 | 0.267 | 1770 | 39.9 |
| 5.4 | 0.004 | 0.206 | 0.003 | 0.006 | 0.003 | 0.012 | 0.017 | 0.145 | 0.002 | 0.011 | 0.011 | 0.358 | 0.006 | 0.007 | 0.216 | 1650 | 37.1 |
| 5.6 | 0.004 | 0.186 | 0.003 | 0.006 | 0.003 | 0.014 | 0.016 | 0.121 | 0.002 | 0.018 | 0.009 | 0.358 | 0.007 | 0.008 | 0.233 | 1600 | 36.9 |
| 5.8 | 0.003 | 0.166 | 0.004 | 0.005 | 0.002 | 0.011 | 0.016 | 0.139 | 0.001 | 0.029 | 0.007 | 0.324 | 0.008 | 0.009 | 0.272 | 1560 | 37.3 |
| 6.0 | 0.003 | 0.189 | 0.005 | 0.006 | 0.002 | 0.012 | 0.014 | 0.231 | 0.001 | 0.028 | 0.006 | 0.228 | 0.010 | 0.006 | 0.250 | 1460 | 36.1 |
| 6.2 | 0.004 | 0.217 | 0.006 | 0.006 | 0.002 | 0.022 | 0.011 | 0.277 | 0.001 | 0.021 | 0.005 | 0.166 | 0.017 | 0.005 | 0.249 | 1310 | 33.8 |
| 6.4 | 0.004 | 0.154 | 0.006 | 0.004 | 0.002 | 0.026 | 0.006 | 0.154 | 0.001 | 0.015 | 0.005 | 0.133 | 0.027 | 0.005 | 0.241 | 1090 | 29.6 |
| 6.6 | 0.003 | 0.120 | 0.005 | 0.004 | 0.002 | 0.030 | 0.002 | 0.093 | 0.000 | 0.011 | 0.004 | 0.084 | 0.030 | 0.004 | 0.154 | 785 | 22.6 |
| 6.8 | 0.002 | 0.079 | 0.004 | 0.002 | 0.001 | 0.022 | 0.001 | 0.056 | 0.000 | 0.008 | 0.003 | 0.047 | 0.030 | 0.003 | 0.080 | 491 | 14.9 |
| 7.0 | 0.000 | 0.023 | 0.001 | 0.001 | 0.000 | 0.006 | 0.000 | 0.015 | 0.000 | 0.006 | 0.002 | 0.025 | 0.027 | 0.002 | 0.044 | 273 | 8.9 |
| 7.2 | 0.000 | 0.003 | 0.000 | 0.000 | 0.000 | 0.001 | 0.000 | 0.002 | 0.000 | 0.004 | 0.001 | 0.009 | 0.020 | 0.002 | 0.020 | 139 | 5.04 |
| 7.4 | 0.000 | 0.000 | 0.000 | 0.000 | 0.000 | 0.000 | 0.000 | 0.000 | 0.000 | 0.003 | 0.001 | 0.004 | 0.015 | 0.001 | 0.008 | 67.4 | 2.81 |
| 7.6 | 0.000 | 0.000 | 0.000 | 0.000 | 0.000 | 0.000 | 0.000 | 0.000 | 0.000 | 0.002 | 0.001 | 0.002 | 0.011 | 0.001 | 0.003 | 35 | 1.7 |
| 7.8 | 0.000 | 0.000 | 0.000 | 0.000 | 0.000 | 0.000 | 0.000 | 0.000 | 0.000 | 0.002 | 0.001 | 0.001 | 0.012 | 0.001 | 0.001 | 22.3 | 1.24 |
| 8.0 | 0.000 | 0.000 | 0.000 | 0.000 | 0.000 | 0.000 | 0.000 | 0.000 | 0.000 | 0.002 | 0.001 | 0.001 | 0.010 | 0.001 | 0.001 | 17.3 | 1.05 |
| 8.2 | 0.000 | 0.000 | 0.000 | 0.000 | 0.000 | 0.000 | 0.000 | 0.000 | 0.000 | 0.002 | 0.001 | 0.000 | 0.010 | 0.000 | 0.001 | 14.7 | 0.95 |
| 8.4 | 0.000 | 0.000 | 0.000 | 0.000 | 0.000 | 0.000 | 0.000 | 0.000 | 0.000 | 0.003 | 0.000 | 0.000 | 0.010 | 0.000 | 0.000 | 12.8 | 0.858 |
| 8.6 | 0.000 | 0.000 | 0.000 | 0.000 | 0.000 | 0.000 | 0.000 | 0.000 | 0.000 | 0.002 | 0.000 | 0.000 | 0.008 | 0.000 | 0.000 | 10 | 0.69 |
| 8.8 | 0.000 | 0.000 | 0.000 | 0.000 | 0.000 | 0.000 | 0.000 | 0.000 | 0.000 | 0.001 | 0.000 | 0.000 | 0.005 | 0.000 | 0.000 | 6.28 | 0.438 |
| 18.2 | 0.006 | 0.000 | 0.000 | 0.000 | 0.000 | 0.000 | 0.000 | 0.001 | 0.000 | 0.000 | 0.000 | 0.000 | 0.000 | 0.000 | 0.000 | 67.9 | 1.28 |
| 18.4 | 0.108 | 0.000 | 0.000 | 0.003 | 0.001 | 0.000 | 0.003 | 0.008 | 0.001 | 0.000 | 0.000 | 0.000 | 0.000 | 0.000 | 0.000 | 214 | 4.03 |
| 18.6 | 0.429 | 0.001 | 0.001 | 0.011 | 0.003 | 0.000 | 0.014 | 0.028 | 0.005 | 0.001 | 0.001 | 0.001 | 0.000 | 0.000 | 0.000 | 402 | 7.61 |
| 18.8 | 0.505 | 0.001 | 0.002 | 0.013 | 0.003 | 0.001 | 0.021 | 0.026 | 0.007 | 0.001 | 0.001 | 0.002 | 0.000 | 0.000 | 0.000 | 487 | 9.3 |
| 19.0 | 0.351 | 0.001 | 0.001 | 0.008 | 0.002 | 0.003 | 0.021 | 0.010 | 0.005 | 0.001 | 0.001 | 0.001 | 0.000 | 0.000 | 0.000 | 437 | 8.47 |
| 19.2 | 0.276 | 0.002 | 0.001 | 0.006 | 0.002 | 0.007 | 0.020 | 0.004 | 0.004 | 0.001 | 0.001 | 0.001 | 0.000 | 0.000 | 0.000 | 354 | 7.03 |
| 19.4 | 0.235 | 0.002 | 0.001 | 0.007 | 0.001 | 0.014 | 0.012 | 0.005 | 0.002 | 0.000 | 0.001 | 0.001 | 0.000 | 0.000 | 0.000 | 297 | 6.06 |
| 19.6 | 0.219 | 0.002 | 0.001 | 0.008 | 0.001 | 0.020 | 0.006 | 0.007 | 0.001 | 0.000 | 0.001 | 0.001 | 0.000 | 0.000 | 0.000 | 249 | 5.2 |
| 19.8 | 0.160 | 0.001 | 0.001 | 0.006 | 0.001 | 0.017 | 0.002 | 0.006 | 0.000 | 0.000 | 0.000 | 0.000 | 0.000 | 0.000 | 0.000 | 183 | 3.86 |
| 20.0 | 0.066 | 0.001 | 0.001 | 0.002 | 0.000 | 0.008 | 0.001 | 0.003 | 0.000 | 0.000 | 0.000 | 0.000 | 0.000 | 0.000 | 0.000 | 102 | 2.17 |
| 20.2 | 0.012 | 0.000 | 0.000 | 0.000 | 0.000 | 0.002 | 0.000 | 0.000 | 0.000 | 0.000 | 0.000 | 0.000 | 0.000 | 0.000 | 0.000 | 39.5 | 0.848 |
| 20.4 | 0.001 | 0.000 | 0.000 | 0.000 | 0.000 | 0.000 | 0.000 | 0.000 | 0.000 | 0.000 | 0.000 | 0.000 | 0.000 | 0.000 | 0.000 | 10.1 | 0.218 |
| 22.6 | 0.000 | 0.000 | 0.000 | 0.002 | 0.000 | 0.000 | 0.000 | 0.000 | 0.000 | 0.000 | 0.000 | 0.000 | 0.000 | 0.000 | 0.000 | 32.1 | 0.213 |
| 22.8 | 0.000 | 0.000 | 0.000 | 0.083 | 0.000 | 0.000 | 0.000 | 0.000 | 0.000 | 0.000 | 0.000 | 0.000 | 0.000 | 0.000 | 0.000 | 141 | 0.937 |
| 23.0 | 0.003 | 0.000 | 0.000 | 0.739 | 0.000 | 0.000 | 0.000 | 0.000 | 0.000 | 0.000 | 0.000 | 0.000 | 0.000 | 0.000 | 0.000 | 366 | 2.43 |
| 23.2 | 0.010 | 0.001 | 0.000 | 1.841 | 0.000 | 0.000 | 0.000 | 0.000 | 0.000 | 0.000 | 0.000 | 0.000 | 0.000 | 0.000 | 0.000 | 569 | 3.8 |
| 23.4 | 0.011 | 0.000 | 0.000 | 1.632 | 0.000 | 0.000 | 0.000 | 0.000 | 0.000 | 0.000 | 0.000 | 0.000 | 0.000 | 0.000 | 0.000 | 541 | 3.62 |
| 23.6 | 0.004 | 0.000 | 0.000 | 0.537 | 0.000 | 0.000 | 0.000 | 0.000 | 0.000 | 0.000 | 0.000 | 0.000 | 0.000 | 0.000 | 0.000 | 315 | 2.11 |
| 23.8 | 0.001 | 0.000 | 0.000 | 0.059 | 0.000 | 0.000 | 0.000 | 0.000 | 0.000 | 0.000 | 0.000 | 0.000 | 0.000 | 0.000 | 0.000 | 112 | 0.756 |
| 24.0 | 0.000 | 0.000 | 0.000 | 0.002 | 0.000 | 0.000 | 0.000 | 0.000 | 0.000 | 0.000 | 0.000 | 0.000 | 0.000 | 0.000 | 0.000 | 24.2 | 0.164 |

The peaks at 1.5 keV are below. A peak's place in LAK is the energy that has the same share of the electrons above it.

| Phase | Binding energy (eV) | In LAK (eV) | Height (b/eV per atom) | Made of |
| --- | --- | --- | --- | --- |
| F1-19 | 2.9 ± 0.2 | 3.1 | 2100 | Au d 49%, Ag d 29%, Cu d 19% |
| F1-19 | 4.5 ± 0.1 | 4.6 | 2080 | Ag d 49%, Au d 41% |
| F1-19 | 18.8 ± 0.6 | 19.4 | 487 | O s 92% |
| F1-19 | 23.3 ± 0.3 | 23.6 | 590 | Na p 98% |

## NaCuO2, a competing phase

In r²SCAN, on a 11×9×5 mesh, the highest filled level is at 2.6830 eV. The settings and the last cycles are below, and then, as a sample of VASP's projections, those of the highest filled band at the first k-point. The atoms are 2 O, 1 Na, 1 Cu, in that order.

```
ENCUT = 500
ISMEAR = 0
SIGMA = 0.03
METAGGA = R2SCAN
LORBIT = 1
RWIGS = 0.85 1.45 1.32

       N       E                     dE             d eps       ncg     rms          rms(c)
DAV:   6    -0.311288260782E+02    0.13491E-03   -0.76616E-05 19112   0.486E-01    0.111E-02
DAV:   7    -0.311288296269E+02   -0.35487E-05   -0.40640E-06 11312   0.118E-01
   1 F= -.31128830E+02 E0= -.31128830E+02  d E =-.259184E-55

band    19 # energy    2.58345261 # occ.  2.00000000
ion      s     py     pz     px    dxy    dyz    dz2    dxz  x2-y2  fy3x2   fxyz   fyz2    fz3   fxz2   fzx2    fx3    tot
    1  0.000  0.000  0.003  0.238  0.000  0.000  0.000  0.000  0.000  0.000  0.000  0.000  0.000  0.000  0.000  0.000  0.241
    2  0.000  0.000  0.003  0.238  0.000  0.000  0.000  0.000  0.000  0.000  0.000  0.000  0.000  0.000  0.000  0.000  0.241
    3  0.000  0.000  0.000  0.000  0.000  0.000  0.000  0.014  0.010  0.000  0.000  0.000  0.000  0.000  0.000  0.000  0.024
    4  0.004  0.000  0.000  0.000  0.000  0.000  0.056  0.183  0.094  0.000  0.000  0.000  0.000  0.000  0.000  0.000  0.337
tot    0.005  0.000  0.005  0.476  0.000  0.000  0.056  0.197  0.103  0.000  0.000  0.000  0.000  0.000  0.000  0.000  0.843
```

In LAK, on a 11×9×5 mesh, the highest filled level is at 2.7733 eV. The settings and the last cycles are below, and then, as a sample of VASP's projections, those of the highest filled band at the first k-point. The atoms are 2 O, 1 Na, 1 Cu, in that order.

```
ENCUT = 500
ISMEAR = 0
SIGMA = 0.03
METAGGA = LAK
LORBIT = 1
RWIGS = 0.85 1.45 1.32

       N       E                     dE             d eps       ncg     rms          rms(c)
DAV:   9    -0.396857471875E+01    0.69906E-05   -0.58521E-07  7926   0.264E-02    0.121E-03
DAV:  10    -0.396857503897E+01   -0.32022E-06   -0.39155E-07  7912   0.187E-02
   1 F= -.39685750E+01 E0= -.39685750E+01  d E =-.573252E-45

band    19 # energy    2.66826010 # occ.  2.00000000
ion      s     py     pz     px    dxy    dyz    dz2    dxz  x2-y2  fy3x2   fxyz   fyz2    fz3   fxz2   fzx2    fx3    tot
    1  0.000  0.000  0.003  0.243  0.000  0.000  0.000  0.000  0.000  0.000  0.000  0.000  0.000  0.000  0.000  0.000  0.246
    2  0.000  0.000  0.003  0.243  0.000  0.000  0.000  0.000  0.000  0.000  0.000  0.000  0.000  0.000  0.000  0.000  0.246
    3  0.000  0.000  0.000  0.000  0.000  0.000  0.000  0.014  0.010  0.000  0.000  0.000  0.000  0.000  0.000  0.000  0.025
    4  0.005  0.000  0.000  0.000  0.000  0.000  0.055  0.170  0.091  0.000  0.000  0.000  0.000  0.000  0.000  0.000  0.321
tot    0.005  0.000  0.005  0.485  0.000  0.000  0.055  0.184  0.101  0.000  0.000  0.000  0.000  0.000  0.000  0.000  0.837
```

The filled states of r²SCAN, per eV and atom, summed from VASP's projections with a Gaussian of standard deviation 0.15 eV, and the two spectra in barns per eV and atom, are below. Rows with next to no filled states are left out.

| Binding energy (eV) | O s | O p | Na s | Na p | Na d | Na f | Cu s | Cu p | Cu d | Cu f | At 1.5 keV | At 6 keV |
| --- | --- | --- | --- | --- | --- | --- | --- | --- | --- | --- | --- | --- |
| -0.4 | 0.000 | 0.000 | 0.000 | 0.000 | 0.000 | 0.000 | 0.000 | 0.000 | 0.000 | 0.000 | 9.83 | 0.0492 |
| -0.2 | 0.000 | 0.016 | 0.000 | 0.000 | 0.000 | 0.000 | 0.000 | 0.000 | 0.013 | 0.000 | 42.2 | 0.213 |
| 0.0 | 0.000 | 0.126 | 0.001 | 0.002 | 0.002 | 0.001 | 0.001 | 0.000 | 0.102 | 0.000 | 111 | 0.57 |
| 0.2 | 0.000 | 0.291 | 0.003 | 0.006 | 0.006 | 0.002 | 0.002 | 0.002 | 0.247 | 0.001 | 191 | 0.993 |
| 0.4 | 0.000 | 0.332 | 0.004 | 0.008 | 0.006 | 0.002 | 0.003 | 0.003 | 0.292 | 0.003 | 230 | 1.23 |
| 0.6 | 0.000 | 0.279 | 0.004 | 0.007 | 0.005 | 0.002 | 0.004 | 0.003 | 0.238 | 0.004 | 222 | 1.25 |
| 0.8 | 0.000 | 0.243 | 0.003 | 0.006 | 0.004 | 0.002 | 0.004 | 0.005 | 0.176 | 0.006 | 219 | 1.4 |
| 1.0 | 0.001 | 0.388 | 0.004 | 0.009 | 0.006 | 0.003 | 0.012 | 0.015 | 0.239 | 0.012 | 264 | 1.93 |
| 1.2 | 0.002 | 0.500 | 0.006 | 0.010 | 0.008 | 0.004 | 0.023 | 0.031 | 0.338 | 0.018 | 343 | 2.73 |
| 1.4 | 0.001 | 0.504 | 0.007 | 0.009 | 0.008 | 0.004 | 0.026 | 0.049 | 0.389 | 0.022 | 432 | 3.55 |
| 1.6 | 0.001 | 0.513 | 0.010 | 0.011 | 0.007 | 0.003 | 0.036 | 0.059 | 0.550 | 0.024 | 515 | 4.23 |
| 1.8 | 0.002 | 0.438 | 0.011 | 0.012 | 0.008 | 0.003 | 0.041 | 0.049 | 0.606 | 0.018 | 553 | 4.48 |
| 2.0 | 0.004 | 0.320 | 0.008 | 0.008 | 0.007 | 0.002 | 0.036 | 0.039 | 0.563 | 0.012 | 536 | 4.17 |
| 2.2 | 0.004 | 0.161 | 0.004 | 0.004 | 0.004 | 0.001 | 0.028 | 0.020 | 0.562 | 0.005 | 495 | 3.5 |
| 2.4 | 0.003 | 0.080 | 0.001 | 0.002 | 0.002 | 0.001 | 0.009 | 0.010 | 0.478 | 0.002 | 465 | 2.88 |
| 2.6 | 0.004 | 0.136 | 0.001 | 0.003 | 0.003 | 0.001 | 0.003 | 0.021 | 0.570 | 0.003 | 464 | 2.61 |
| 2.8 | 0.005 | 0.191 | 0.001 | 0.004 | 0.004 | 0.002 | 0.005 | 0.025 | 0.572 | 0.005 | 437 | 2.41 |
| 3.0 | 0.003 | 0.128 | 0.001 | 0.003 | 0.003 | 0.001 | 0.003 | 0.012 | 0.385 | 0.004 | 363 | 2 |
| 3.2 | 0.001 | 0.108 | 0.001 | 0.003 | 0.002 | 0.001 | 0.002 | 0.008 | 0.295 | 0.002 | 309 | 1.79 |
| 3.4 | 0.004 | 0.206 | 0.002 | 0.005 | 0.004 | 0.002 | 0.006 | 0.025 | 0.307 | 0.005 | 323 | 2.11 |
| 3.6 | 0.010 | 0.362 | 0.003 | 0.008 | 0.008 | 0.002 | 0.016 | 0.044 | 0.416 | 0.008 | 368 | 2.57 |
| 3.8 | 0.007 | 0.325 | 0.004 | 0.010 | 0.007 | 0.002 | 0.012 | 0.036 | 0.405 | 0.006 | 387 | 2.68 |
| 4.0 | 0.004 | 0.269 | 0.005 | 0.010 | 0.005 | 0.001 | 0.006 | 0.026 | 0.381 | 0.003 | 393 | 2.66 |
| 4.2 | 0.008 | 0.357 | 0.006 | 0.011 | 0.007 | 0.002 | 0.012 | 0.035 | 0.476 | 0.004 | 390 | 2.8 |
| 4.4 | 0.010 | 0.327 | 0.004 | 0.009 | 0.006 | 0.002 | 0.027 | 0.029 | 0.365 | 0.005 | 330 | 2.72 |
| 4.6 | 0.008 | 0.192 | 0.002 | 0.005 | 0.003 | 0.001 | 0.028 | 0.014 | 0.154 | 0.004 | 235 | 2.16 |
| 4.8 | 0.004 | 0.118 | 0.002 | 0.004 | 0.002 | 0.001 | 0.008 | 0.015 | 0.125 | 0.002 | 195 | 1.63 |
| 5.0 | 0.003 | 0.163 | 0.003 | 0.005 | 0.002 | 0.001 | 0.002 | 0.023 | 0.221 | 0.001 | 253 | 1.73 |
| 5.2 | 0.004 | 0.262 | 0.005 | 0.007 | 0.003 | 0.001 | 0.006 | 0.022 | 0.425 | 0.002 | 356 | 2.39 |
| 5.4 | 0.005 | 0.355 | 0.007 | 0.008 | 0.004 | 0.001 | 0.027 | 0.020 | 0.562 | 0.002 | 397 | 2.97 |
| 5.6 | 0.006 | 0.233 | 0.007 | 0.006 | 0.003 | 0.001 | 0.035 | 0.011 | 0.303 | 0.002 | 332 | 2.99 |
| 5.8 | 0.006 | 0.181 | 0.006 | 0.006 | 0.002 | 0.001 | 0.041 | 0.004 | 0.197 | 0.001 | 238 | 2.68 |
| 6.0 | 0.005 | 0.163 | 0.006 | 0.005 | 0.002 | 0.001 | 0.045 | 0.002 | 0.155 | 0.000 | 159 | 2.08 |
| 6.2 | 0.002 | 0.054 | 0.003 | 0.001 | 0.001 | 0.000 | 0.014 | 0.000 | 0.055 | 0.000 | 84.5 | 1.16 |
| 6.4 | 0.000 | 0.007 | 0.001 | 0.000 | 0.000 | 0.000 | 0.001 | 0.000 | 0.008 | 0.000 | 30.3 | 0.414 |
| 6.6 | 0.000 | 0.000 | 0.000 | 0.000 | 0.000 | 0.000 | 0.000 | 0.000 | 0.000 | 0.000 | 6.89 | 0.0901 |
| 17.4 | 0.018 | 0.000 | 0.000 | 0.000 | 0.000 | 0.000 | 0.000 | 0.001 | 0.002 | 0.000 | 162 | 3.01 |
| 17.6 | 0.293 | 0.001 | 0.001 | 0.007 | 0.002 | 0.001 | 0.000 | 0.011 | 0.027 | 0.004 | 454 | 8.46 |
| 17.8 | 0.893 | 0.003 | 0.002 | 0.021 | 0.005 | 0.002 | 0.000 | 0.039 | 0.073 | 0.015 | 732 | 13.7 |
| 18.0 | 0.685 | 0.003 | 0.003 | 0.015 | 0.004 | 0.002 | 0.001 | 0.044 | 0.038 | 0.014 | 739 | 14 |
| 18.2 | 0.403 | 0.003 | 0.001 | 0.007 | 0.002 | 0.001 | 0.006 | 0.041 | 0.006 | 0.009 | 559 | 10.9 |
| 18.4 | 0.295 | 0.003 | 0.001 | 0.006 | 0.002 | 0.001 | 0.013 | 0.027 | 0.005 | 0.005 | 414 | 8.32 |
| 18.6 | 0.267 | 0.003 | 0.001 | 0.008 | 0.001 | 0.001 | 0.022 | 0.016 | 0.008 | 0.003 | 361 | 7.5 |
| 18.8 | 0.305 | 0.004 | 0.001 | 0.011 | 0.001 | 0.001 | 0.036 | 0.009 | 0.013 | 0.002 | 342 | 7.26 |
| 19.0 | 0.263 | 0.003 | 0.002 | 0.010 | 0.001 | 0.000 | 0.036 | 0.004 | 0.013 | 0.001 | 279 | 6.01 |
| 19.2 | 0.110 | 0.001 | 0.001 | 0.003 | 0.000 | 0.000 | 0.016 | 0.001 | 0.005 | 0.000 | 166 | 3.6 |
| 19.4 | 0.020 | 0.000 | 0.000 | 0.000 | 0.000 | 0.000 | 0.003 | 0.000 | 0.001 | 0.000 | 66.1 | 1.44 |
| 19.6 | 0.001 | 0.000 | 0.000 | 0.000 | 0.000 | 0.000 | 0.000 | 0.000 | 0.000 | 0.000 | 17 | 0.372 |
| 21.6 | 0.000 | 0.000 | 0.000 | 0.002 | 0.000 | 0.000 | 0.000 | 0.000 | 0.000 | 0.000 | 59 | 0.389 |
| 21.8 | 0.000 | 0.000 | 0.000 | 0.132 | 0.000 | 0.000 | 0.000 | 0.000 | 0.000 | 0.000 | 263 | 1.74 |
| 22.0 | 0.005 | 0.000 | 0.000 | 1.469 | 0.000 | 0.000 | 0.000 | 0.000 | 0.000 | 0.000 | 655 | 4.35 |
| 22.2 | 0.017 | 0.001 | 0.000 | 3.331 | 0.000 | 0.000 | 0.001 | 0.001 | 0.000 | 0.000 | 926 | 6.18 |
| 22.4 | 0.015 | 0.001 | 0.000 | 1.961 | 0.000 | 0.000 | 0.001 | 0.001 | 0.000 | 0.000 | 757 | 5.08 |
| 22.6 | 0.003 | 0.000 | 0.000 | 0.422 | 0.000 | 0.000 | 0.000 | 0.000 | 0.000 | 0.000 | 367 | 2.47 |
| 22.8 | 0.000 | 0.000 | 0.000 | 0.030 | 0.000 | 0.000 | 0.000 | 0.000 | 0.000 | 0.000 | 107 | 0.723 |

The peaks at 1.5 keV are below. A peak's place in LAK is the energy that has the same share of the electrons above it.

| Phase | Binding energy (eV) | In LAK (eV) | Height (b/eV per atom) | Made of |
| --- | --- | --- | --- | --- |
| NaCuO2 | 1.8 ± <0.1 | 1.8 | 553 | Cu d 82% |
| NaCuO2 | 4.1 ± <0.1 | 4.1 | 395 | Cu d 84% |
| NaCuO2 | 5.4 ± 0.1 | 5.3 | 397 | Cu d 85% |
| NaCuO2 | 17.9 ± 0.4 | 18.3 | 773 | O s 92% |
| NaCuO2 | 22.2 ± 0.1 | 22.3 | 926 | Na p 98% |

## AgAu, a competing phase

In r²SCAN, on a 13×13×9 mesh, the Fermi level is at 7.8443 eV. The settings and the last cycles are below, and then, as a sample of VASP's projections, those of the highest filled band at the first k-point. The atoms are 1 Ag, 1 Au, in that order.

```
ENCUT = 500
ISMEAR = 0
SIGMA = 0.1
METAGGA = R2SCAN
LORBIT = 1
RWIGS = 1.45 1.36

       N       E                     dE             d eps       ncg     rms          rms(c)
DAV:   7    -0.692922536276E+02   -0.81828E-05   -0.42889E-06  6694   0.483E-02    0.314E-03
DAV:   8    -0.692922541519E+02   -0.52438E-06   -0.60858E-07  4560   0.249E-02
   1 F= -.69292254E+02 E0= -.69291036E+02  d E =-.243644E-02

band    19 # energy    5.43641221 # occ.  2.00000000
ion      s     py     pz     px    dxy    dyz    dz2    dxz  x2-y2  fy3x2   fxyz   fyz2    fz3   fxz2   fzx2    fx3    tot
    1  0.000  0.000  0.000  0.000  0.000  0.276  0.000  0.116  0.000  0.000  0.000  0.000  0.000  0.000  0.000  0.000  0.393
    2  0.000  0.000  0.000  0.000  0.000  0.403  0.000  0.170  0.000  0.000  0.000  0.000  0.000  0.000  0.000  0.000  0.573
tot    0.000  0.000  0.000  0.000  0.000  0.679  0.000  0.286  0.000  0.000  0.000  0.000  0.000  0.000  0.000  0.000  0.966
```

In LAK, on a 13×13×9 mesh, the Fermi level is at 8.3146 eV. The settings and the last cycles are below, and then, as a sample of VASP's projections, those of the highest filled band at the first k-point. The atoms are 1 Ag, 1 Au, in that order.

```
ENCUT = 500
ISMEAR = 0
SIGMA = 0.1
METAGGA = LAK
LORBIT = 1
RWIGS = 1.45 1.36

       N       E                     dE             d eps       ncg     rms          rms(c)
DAV:   7     0.856840672857E+02    0.10907E-04   -0.55657E-05 11282   0.180E-01    0.577E-03
DAV:   8     0.856840686527E+02    0.13670E-05   -0.61149E-06  7396   0.294E-02
   1 F= 0.85684069E+02 E0= 0.85685495E+02  d E =-.285260E-02

band    19 # energy    5.70860618 # occ.  2.00000000
ion      s     py     pz     px    dxy    dyz    dz2    dxz  x2-y2  fy3x2   fxyz   fyz2    fz3   fxz2   fzx2    fx3    tot
    1  0.000  0.000  0.000  0.000  0.000  0.031  0.000  0.349  0.000  0.000  0.000  0.000  0.000  0.000  0.000  0.000  0.379
    2  0.000  0.000  0.000  0.000  0.000  0.048  0.000  0.538  0.000  0.000  0.000  0.000  0.000  0.000  0.000  0.000  0.586
tot    0.000  0.000  0.000  0.000  0.000  0.078  0.000  0.887  0.000  0.000  0.000  0.000  0.000  0.000  0.000  0.000  0.965
```

The filled states of r²SCAN, per eV and atom, summed from VASP's projections with a Gaussian of standard deviation 0.15 eV, and the two spectra in barns per eV and atom, are below. Rows with next to no filled states are left out.

| Binding energy (eV) | Ag s | Ag p | Ag d | Ag f | Au s | Au p | Au d | At 1.5 keV | At 6 keV |
| --- | --- | --- | --- | --- | --- | --- | --- | --- | --- |
| -0.4 | 0.000 | 0.000 | 0.000 | 0.000 | 0.000 | 0.000 | 0.000 | 24.7 | 0.901 |
| -0.2 | 0.002 | 0.003 | 0.006 | 0.000 | 0.004 | 0.003 | 0.006 | 85.5 | 3.14 |
| 0.0 | 0.013 | 0.017 | 0.028 | 0.000 | 0.016 | 0.014 | 0.036 | 174 | 6.43 |
| 0.2 | 0.018 | 0.025 | 0.035 | 0.001 | 0.020 | 0.021 | 0.048 | 227 | 8.45 |
| 0.4 | 0.012 | 0.019 | 0.021 | 0.000 | 0.012 | 0.016 | 0.032 | 243 | 9 |
| 0.6 | 0.014 | 0.018 | 0.031 | 0.000 | 0.016 | 0.017 | 0.045 | 292 | 10.5 |
| 0.8 | 0.023 | 0.023 | 0.062 | 0.001 | 0.029 | 0.024 | 0.076 | 358 | 12.6 |
| 1.0 | 0.022 | 0.020 | 0.060 | 0.000 | 0.024 | 0.023 | 0.071 | 366 | 12.6 |
| 1.2 | 0.017 | 0.012 | 0.042 | 0.000 | 0.013 | 0.015 | 0.051 | 329 | 11.1 |
| 1.4 | 0.013 | 0.011 | 0.048 | 0.000 | 0.016 | 0.012 | 0.054 | 317 | 10.5 |
| 1.6 | 0.012 | 0.013 | 0.057 | 0.000 | 0.021 | 0.012 | 0.063 | 348 | 11.4 |
| 1.8 | 0.008 | 0.008 | 0.036 | 0.000 | 0.012 | 0.007 | 0.076 | 465 | 15.2 |
| 2.0 | 0.012 | 0.010 | 0.063 | 0.000 | 0.016 | 0.010 | 0.163 | 808 | 25.8 |
| 2.2 | 0.014 | 0.011 | 0.139 | 0.001 | 0.020 | 0.013 | 0.303 | 1540 | 47.4 |
| 2.4 | 0.012 | 0.009 | 0.337 | 0.001 | 0.016 | 0.010 | 0.650 | 2730 | 81 |
| 2.6 | 0.007 | 0.008 | 0.611 | 0.002 | 0.011 | 0.008 | 1.103 | 4020 | 116 |
| 2.8 | 0.006 | 0.009 | 0.817 | 0.003 | 0.008 | 0.008 | 1.254 | 4910 | 137 |
| 3.0 | 0.007 | 0.011 | 1.025 | 0.004 | 0.009 | 0.010 | 1.141 | 5250 | 142 |
| 3.2 | 0.007 | 0.015 | 1.013 | 0.005 | 0.012 | 0.012 | 1.113 | 5210 | 140 |
| 3.4 | 0.006 | 0.018 | 0.856 | 0.006 | 0.013 | 0.014 | 1.108 | 5040 | 136 |
| 3.6 | 0.007 | 0.024 | 0.846 | 0.006 | 0.013 | 0.014 | 1.085 | 4870 | 130 |
| 3.8 | 0.009 | 0.026 | 0.977 | 0.005 | 0.011 | 0.015 | 0.874 | 4800 | 122 |
| 4.0 | 0.013 | 0.032 | 1.230 | 0.004 | 0.013 | 0.020 | 0.806 | 4840 | 118 |
| 4.2 | 0.018 | 0.039 | 1.184 | 0.005 | 0.017 | 0.024 | 0.802 | 4950 | 119 |
| 4.4 | 0.020 | 0.040 | 1.140 | 0.005 | 0.017 | 0.026 | 0.814 | 5280 | 126 |
| 4.6 | 0.025 | 0.041 | 1.515 | 0.005 | 0.019 | 0.032 | 1.012 | 5830 | 139 |
| 4.8 | 0.027 | 0.039 | 1.655 | 0.005 | 0.017 | 0.031 | 1.075 | 6000 | 142 |
| 5.0 | 0.023 | 0.033 | 1.318 | 0.004 | 0.016 | 0.026 | 0.896 | 5540 | 132 |
| 5.2 | 0.018 | 0.028 | 1.132 | 0.004 | 0.014 | 0.023 | 0.798 | 4920 | 118 |
| 5.4 | 0.016 | 0.029 | 1.070 | 0.004 | 0.010 | 0.025 | 0.770 | 4450 | 108 |
| 5.6 | 0.020 | 0.030 | 0.918 | 0.003 | 0.007 | 0.025 | 0.697 | 4060 | 100 |
| 5.8 | 0.031 | 0.027 | 0.753 | 0.003 | 0.009 | 0.021 | 0.658 | 3870 | 98.3 |
| 6.0 | 0.054 | 0.027 | 0.821 | 0.003 | 0.021 | 0.020 | 0.758 | 3970 | 103 |
| 6.2 | 0.078 | 0.027 | 0.896 | 0.003 | 0.046 | 0.019 | 0.824 | 4060 | 107 |
| 6.4 | 0.080 | 0.025 | 0.857 | 0.002 | 0.075 | 0.017 | 0.763 | 3730 | 99.7 |
| 6.6 | 0.065 | 0.020 | 0.617 | 0.001 | 0.092 | 0.012 | 0.537 | 2890 | 78.6 |
| 6.8 | 0.045 | 0.015 | 0.345 | 0.001 | 0.094 | 0.008 | 0.286 | 1880 | 53 |
| 7.0 | 0.034 | 0.015 | 0.175 | 0.000 | 0.105 | 0.006 | 0.135 | 1080 | 32.5 |
| 7.2 | 0.030 | 0.013 | 0.085 | 0.000 | 0.089 | 0.005 | 0.067 | 573 | 19.2 |
| 7.4 | 0.025 | 0.008 | 0.023 | 0.000 | 0.057 | 0.003 | 0.022 | 283 | 11.1 |
| 7.6 | 0.023 | 0.006 | 0.007 | 0.000 | 0.043 | 0.003 | 0.009 | 143 | 6.81 |
| 7.8 | 0.024 | 0.004 | 0.004 | 0.000 | 0.040 | 0.002 | 0.005 | 86 | 4.84 |
| 8.0 | 0.018 | 0.003 | 0.002 | 0.000 | 0.029 | 0.002 | 0.003 | 60.3 | 3.71 |
| 8.2 | 0.016 | 0.002 | 0.001 | 0.000 | 0.024 | 0.001 | 0.001 | 45.7 | 2.97 |
| 8.4 | 0.017 | 0.001 | 0.001 | 0.000 | 0.024 | 0.001 | 0.001 | 36.1 | 2.42 |
| 8.6 | 0.011 | 0.001 | 0.000 | 0.000 | 0.015 | 0.000 | 0.000 | 26.6 | 1.83 |
| 8.8 | 0.008 | 0.000 | 0.000 | 0.000 | 0.011 | 0.000 | 0.000 | 17.2 | 1.2 |

The peaks at 1.5 keV are below. A peak's place in LAK is the energy that has the same share of the electrons above it.

| Phase | Binding energy (eV) | In LAK (eV) | Height (b/eV per atom) | Made of |
| --- | --- | --- | --- | --- |
| AgAu | 3.1 ± 0.2 | 3.3 | 5260 | Au d 60%, Ag d 39% |
| AgAu | 4.7 ± 0.2 | 4.9 | 6000 | Ag d 53%, Au d 45% |

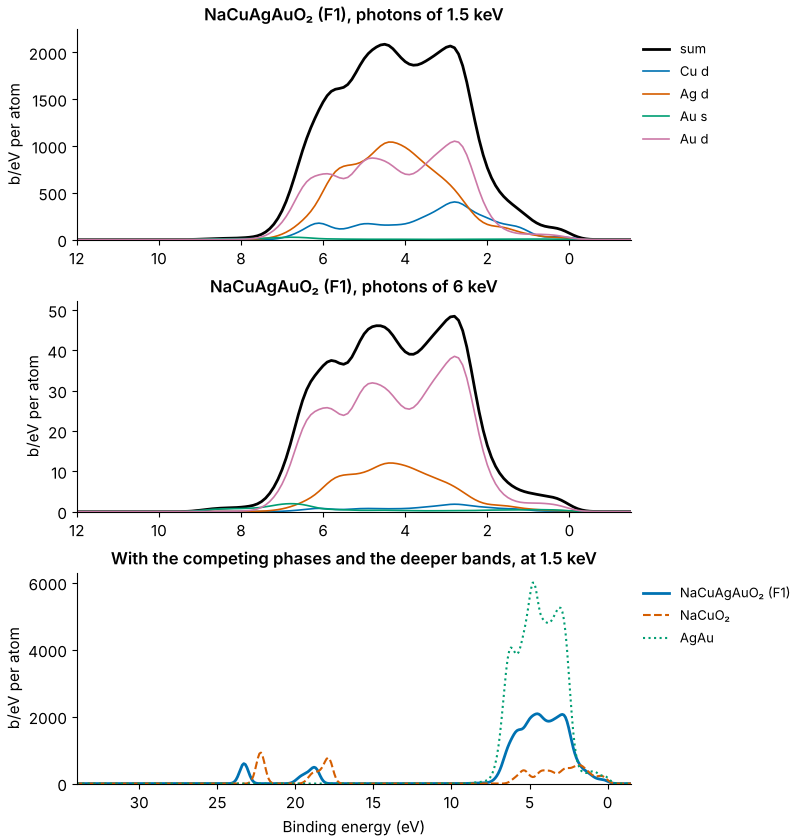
The valence photoemission of NaCuAgAuO2 (F1) in r²SCAN without spin–orbit coupling, by orbital at two photon energies, and beside its competing phases. Each crystal's energies are counted from its own valence top, or Fermi level if it has no gap, and lines are drawn 0.6 eV wide. The first two panels are scaled to the upper band, so a deeper peak may run off them.

## Wall times

Each is the whole time from the start to the converged result. Like runs can differ several times over from one machine to another.

```
VASP, r²SCAN, valence states, NaCuAgAuO2 (F1-1), 24 atoms, 500 eV, 13×6×2 k-points: 19.7 min on 16 virtual CPU cores (AMD EPYC)
VASP, LAK, valence states, NaCuAgAuO2 (F1-1), 24 atoms, 500 eV, 13×6×2 k-points: 24.9 min on 16 virtual CPU cores (AMD EPYC)
VASP, r²SCAN, valence states, NaCuAgAuO2 (F1-19), 48 atoms, 500 eV, 7×6×2 k-points: 51.9 min on 60 virtual CPU cores (AMD EPYC)
VASP, LAK, valence states, NaCuAgAuO2 (F1-19), 48 atoms, 500 eV, 7×6×2 k-points: 58.4 min on 60 virtual CPU cores (AMD EPYC)
VASP, r²SCAN, valence states, NaCuO2, 4 atoms, 500 eV, 11×9×5 k-points: 0.68 min on 16 virtual CPU cores (AMD EPYC)
VASP, LAK, valence states, NaCuO2, 4 atoms, 500 eV, 11×9×5 k-points: 1.1 min on 16 virtual CPU cores (AMD EPYC)
VASP, r²SCAN, valence states, AgAu, 2 atoms, 500 eV, 13×13×9 k-points: 0.33 min on 16 virtual CPU cores (AMD EPYC)
VASP, LAK, valence states, AgAu, 2 atoms, 500 eV, 13×13×9 k-points: 0.50 min on 16 virtual CPU cores (AMD EPYC)
```
